# Local structure and the atoms' vibrations: Eu3Nb4CrO16, polymorph S1

The nominal charges in Eu3Nb4CrO16 are Eu +3, Nb +5, Cr +3 and O -2.

The phonons here are calculated in the learned interatomic potential that was used for the structure search.

Total scattering and X-ray absorption fine structure see distances between atoms, blurred by vibration. Neighbours tend to move together, so the blur is less than their separate motions would give. For two atoms joined by the unit vector d, the mean square relative displacement is σ² = d·U₁·d + d·U₂·d − 2⟨(d·u₁)(d·u₂)⟩, where U is an atom's own mean square displacement and the last term is summed over all the phonons with their phases.

## Polymorph S1

The phonons are the learned potential's, from a supercell of 3408 atoms and a mesh of 12×10×2 wave vectors. Distances are those of its static structure, with no thermal expansion.

### Near contacts

Each row is a set of contacts that symmetry makes equal, in the first shell of its two elements. Two elements are listed if their shortest distance is within 1.25 times the larger of their nearest-neighbour distances. A shell ends at the widest gap in their distances that begins within 1.35 times the shortest. σ² is in Å². The last column is the share of the two atoms' separate motion at 300 K that their moving together removes.

| Pair | Length (Å) | In the primitive cell | σ² at 20 K | σ² at 100 K | σ² at 200 K | σ² at 300 K | σ² at 450 K | σ² at 600 K | Correlation |
| --- | --- | --- | --- | --- | --- | --- | --- | --- | --- |
| Cr–O | 1.965 | 4 | 0.0027 | 0.0027 | 0.0030 | 0.0034 | 0.0044 | 0.0055 | 49% |
| Cr–O | 2.004 | 4 | 0.0029 | 0.0030 | 0.0033 | 0.0039 | 0.0051 | 0.0064 | 46% |
| Cr–O | 2.007 | 4 | 0.0031 | 0.0031 | 0.0034 | 0.0040 | 0.0053 | 0.0066 | 47% |
| Nb–O | 1.837 | 4 | 0.0018 | 0.0018 | 0.0018 | 0.0020 | 0.0023 | 0.0028 | 74% |
| Nb–O | 1.852 | 4 | 0.0018 | 0.0018 | 0.0019 | 0.0020 | 0.0024 | 0.0029 | 73% |
| Nb–O | 1.854 | 4 | 0.0018 | 0.0018 | 0.0019 | 0.0021 | 0.0024 | 0.0029 | 72% |
| Nb–O | 1.908 | 4 | 0.0020 | 0.0020 | 0.0021 | 0.0023 | 0.0028 | 0.0034 | 63% |
| Nb–O | 1.971 | 4 | 0.0022 | 0.0023 | 0.0025 | 0.0029 | 0.0036 | 0.0045 | 60% |
| Nb–O | 1.971 | 4 | 0.0022 | 0.0023 | 0.0025 | 0.0029 | 0.0036 | 0.0045 | 60% |
| Nb–O | 1.979 | 4 | 0.0024 | 0.0025 | 0.0027 | 0.0032 | 0.0041 | 0.0051 | 57% |
| Nb–O | 2.001 | 4 | 0.0024 | 0.0025 | 0.0029 | 0.0034 | 0.0044 | 0.0055 | 53% |
| Nb–O | 2.153 | 4 | 0.0031 | 0.0033 | 0.0039 | 0.0049 | 0.0066 | 0.0084 | 34% |
| Nb–O | 2.177 | 4 | 0.0031 | 0.0033 | 0.0041 | 0.0051 | 0.0070 | 0.0089 | 34% |
| Nb–O | 2.230 | 4 | 0.0035 | 0.0037 | 0.0047 | 0.0060 | 0.0083 | 0.0107 | 28% |
| Nb–O | 2.231 | 4 | 0.0035 | 0.0037 | 0.0047 | 0.0060 | 0.0083 | 0.0107 | 28% |
| Eu–O | 2.317 | 4 | 0.0031 | 0.0032 | 0.0038 | 0.0048 | 0.0065 | 0.0084 | 46% |
| Eu–O | 2.321 | 4 | 0.0031 | 0.0032 | 0.0039 | 0.0048 | 0.0066 | 0.0084 | 46% |
| Eu–O | 2.329 | 4 | 0.0029 | 0.0031 | 0.0038 | 0.0048 | 0.0065 | 0.0083 | 42% |
| Eu–O | 2.330 | 4 | 0.0029 | 0.0031 | 0.0038 | 0.0048 | 0.0066 | 0.0084 | 42% |
| Eu–O | 2.335 | 4 | 0.0028 | 0.0030 | 0.0037 | 0.0046 | 0.0062 | 0.0080 | 41% |
| Eu–O | 2.348 | 4 | 0.0033 | 0.0034 | 0.0042 | 0.0053 | 0.0072 | 0.0093 | 43% |
| Eu–O | 2.403 | 4 | 0.0029 | 0.0032 | 0.0042 | 0.0054 | 0.0075 | 0.0097 | 35% |
| Eu–O | 2.417 | 4 | 0.0032 | 0.0035 | 0.0046 | 0.0060 | 0.0083 | 0.0107 | 31% |
| Eu–O | 2.418 | 4 | 0.0032 | 0.0035 | 0.0046 | 0.0060 | 0.0083 | 0.0107 | 32% |
| Eu–O | 2.493 | 4 | 0.0041 | 0.0045 | 0.0061 | 0.0082 | 0.0115 | 0.0150 | 21% |
| Eu–O | 2.509 | 4 | 0.0043 | 0.0049 | 0.0067 | 0.0090 | 0.0128 | 0.0167 | 18% |
| Eu–O | 2.511 | 4 | 0.0043 | 0.0048 | 0.0067 | 0.0090 | 0.0127 | 0.0166 | 19% |

Where a shell is narrow, a measurement sees its thermal σ² and the static variance of its lengths added together. By kind, and split at any gap of over 0.2 Å, these are:

| Pair | Contacts in the primitive cell | Mean length (Å) | Static variance (Å²) | Thermal σ² at 20 K (Å²) | At 300 K | Range of lengths (Å) | Range of σ² at 300 K |
| --- | --- | --- | --- | --- | --- | --- | --- |
| Cr–O | 12 | 1.992 | 0.0004 | 0.0029 | 0.0038 | 1.965 to 2.007 | 0.0034 to 0.0040 |
| Nb–O | 48 | 2.014 | 0.0199 | 0.0025 | 0.0036 | 1.837 to 2.231 | 0.0020 to 0.0060 |
| Eu–O | 48 | 2.394 | 0.0053 | 0.0033 | 0.0061 | 2.317 to 2.511 | 0.0046 to 0.0090 |

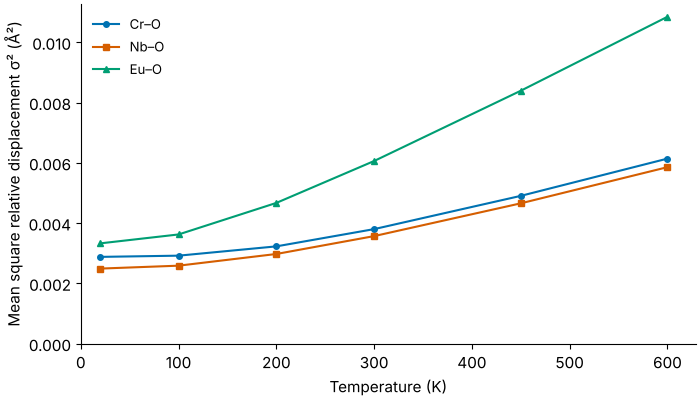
The mean σ² of each kind of near contact in S1. A stiff bond has a small value that rises slowly.

### Pair distribution

Every pair within 13.5 Å adds a Gaussian of variance σ² at its distance. With ρᵢⱼ(r) the pairs of two elements per Å and per atom, each counted from both of its atoms, ρ the atoms per Å³ and w an element's weight, G(r) = Σ wᵢ·wⱼ·ρᵢⱼ(r)/(⟨w⟩²·r) − 4πr·ρ. Here ρ = 1/12.026. For X-rays w is taken as the atomic number, and for neutrons it is the natural element's scattering length in pymatgen's table. At 300 K, in 1/Å²:

| r (Å) | X-rays | neutrons |
| --- | --- | --- |
| 1.20 | −1.25 | −1.25 |
| 1.30 | −1.36 | −1.36 |
| 1.40 | −1.46 | −1.46 |
| 1.50 | −1.57 | −1.57 |
| 1.60 | −1.67 | −1.67 |
| 1.70 | −1.77 | −1.76 |
| 1.80 | −0.77 | −0.23 |
| 1.90 | 0.36 | 1.45 |
| 2.00 | 0.34 | 1.40 |
| 2.10 | −1.25 | −0.83 |
| 2.20 | −0.65 | −0.12 |
| 2.30 | 1.18 | 1.41 |
| 2.40 | 1.03 | 1.44 |
| 2.50 | −0.76 | −0.11 |
| 2.60 | −1.89 | −0.75 |
| 2.70 | −2.18 | 0.63 |
| 2.80 | −2.25 | 1.28 |
| 2.90 | −2.36 | 1.08 |
| 3.00 | −2.39 | 0.33 |
| 3.10 | −2.37 | −0.77 |
| 3.20 | −2.52 | −1.35 |
| 3.30 | −0.95 | −1.23 |
| 3.40 | 2.21 | −0.80 |
| 3.50 | 4.40 | −0.61 |
| 3.60 | 3.94 | −0.57 |
| 3.70 | 3.08 | −0.74 |
| 3.80 | 2.72 | −0.99 |
| 3.90 | 6.68 | 0.44 |
| 4.00 | 5.87 | 2.46 |
| 4.10 | 1.78 | 2.82 |
| 4.20 | −0.59 | 0.36 |
| 4.30 | −1.35 | −0.95 |
| 4.40 | −1.10 | 0.01 |
| 4.50 | −1.25 | 0.80 |
| 4.60 | −1.94 | 0.32 |
| 4.70 | −2.04 | −0.04 |
| 4.80 | −1.86 | −0.10 |
| 4.90 | −1.94 | 0.22 |
| 5.00 | −2.95 | −0.87 |
| 5.10 | −1.56 | −0.72 |
| 5.20 | 2.07 | 1.02 |
| 5.30 | 0.09 | 0.39 |
| 5.40 | −2.42 | −0.77 |
| 5.50 | −0.73 | −0.19 |
| 5.60 | −1.14 | −0.38 |
| 5.70 | −2.38 | −1.16 |
| 5.80 | −1.84 | −0.69 |
| 5.90 | −0.86 | 0.42 |
| 6.00 | −0.33 | 0.38 |
| 6.10 | 0.40 | −1.09 |
| 6.20 | 1.77 | −1.40 |
| 6.30 | 2.29 | −0.62 |
| 6.40 | 2.32 | 0.48 |
| 6.50 | 2.62 | 1.15 |
| 6.60 | 1.78 | 0.54 |
| 6.70 | 0.58 | 0.25 |
| 6.80 | 1.18 | 0.25 |
| 6.90 | 2.39 | 0.63 |
| 7.00 | 1.34 | 0.72 |
| 7.10 | −0.94 | 0.13 |
| 7.20 | −2.67 | −0.49 |
| 7.30 | −2.67 | −0.43 |
| 7.40 | −1.51 | 0.26 |
| 7.50 | 1.34 | 1.43 |
| 7.60 | 5.56 | 2.85 |
| 7.70 | 2.92 | 1.79 |
| 7.80 | −1.69 | −0.44 |
| 7.90 | −2.78 | −1.39 |
| 8.00 | −1.84 | −1.02 |

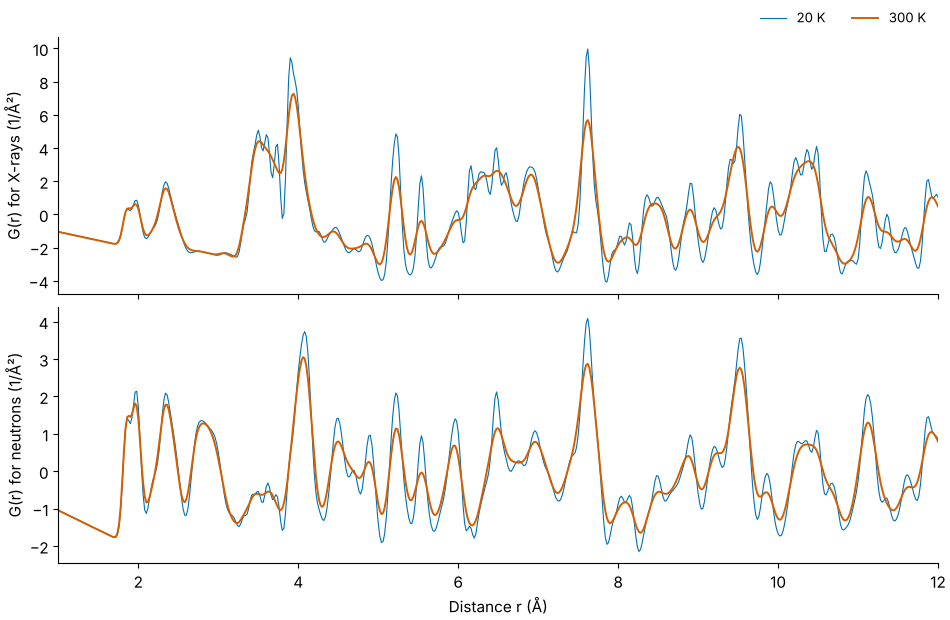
The reduced pair distribution function of S1 at 20 and 300 K, weighted for X-rays and for neutrons. The peaks' widths come from harmonic vibration alone, with no instrument's blur.

### Kinetic energies and isotopes

An atom's kinetic energy K is half of its share of every mode's energy, and its mean force constant is its mass times its mean square angular frequency. K exceeds the classical 3kT/2 by an amount that, when hot, goes as the force constant over the mass, so among one element's sites the stiffest draws the heavy isotopes most. Modes too soft to count elsewhere are given their classical energy here. For a nominal isotope one unit heavier than the element's mean mass m, whether or not it has one, ln β = (K/kT − 3/2)/(m + 1), to first order in the mass. For the first site below at 300 K that is (53.984/25.852 − 1.5)/(16.00 + 1) = 34.60×10⁻³. Between two phases at equilibrium the difference of their 1000 ln β is the vibrational part of the fractionation, per thousand. In the heaviest elements the nucleus's size matters more.

| Element | Atoms | Nearest neighbour (Å) | K at 20 K (meV) | K at 300 K | K at 600 K | Force constant (N/m) | 1000 ln β at 300 K | At 600 K |
| --- | --- | --- | --- | --- | --- | --- | --- | --- |
| O | 4 | 1.971 | 41.644 | 53.984 | 85.803 | 216 | 34.60 | 9.38 |
| O | 4 | 1.971 | 41.658 | 53.992 | 85.807 | 216 | 34.62 | 9.39 |
| O | 4 | 1.852 | 41.004 | 54.263 | 86.084 | 225 | 35.24 | 9.70 |
| O | 4 | 1.854 | 41.034 | 54.254 | 86.075 | 224 | 35.22 | 9.69 |
| O | 4 | 2.001 | 42.597 | 54.377 | 85.999 | 221 | 35.50 | 9.61 |
| O | 4 | 1.965 | 41.691 | 54.123 | 85.895 | 218 | 34.92 | 9.49 |
| O | 4 | 1.908 | 42.956 | 55.029 | 86.454 | 234 | 36.98 | 10.12 |
| O | 4 | 1.837 | 41.391 | 54.537 | 86.266 | 230 | 35.86 | 9.91 |
| Cr | 2 | 1.965 | 28.586 | 46.349 | 81.513 | 332 | 5.53 | 1.44 |
| Nb | 4 | 1.852 | 25.015 | 45.720 | 81.286 | 565 | 2.86 | 0.77 |
| Nb | 4 | 1.837 | 23.870 | 45.052 | 80.906 | 506 | 2.58 | 0.69 |
| Eu | 2 | 2.321 | 13.430 | 40.625 | 78.499 | 229 | 0.47 | 0.12 |
| Eu | 4 | 2.317 | 13.382 | 40.616 | 78.494 | 228 | 0.46 | 0.12 |

## Limits

The motion is harmonic, so the peaks are symmetric. These values have no error bar of their own. The potential has no spins, so magnetic order, its heat capacity and its coupling to the lattice are left out. No separate long-range electric term is added to the phonons, so the splitting of longitudinal from transverse optical modes is missing at Γ and rough near it. Neutrons are strongly absorbed by natural Eu, and that absorption is left out.
